# The vibrations of Sr2SnB12O21

The nominal charges in Sr2SnB12O21 are Sr +2, Sn +2, B +3 and O -2. These are the harmonic vibrations of its low states, in a learned interatomic potential.

## S1, at 0.0 meV/atom

Harmonic phonons, in a supercell of 72 atoms: the mean frequency is 19.49 THz and the highest 38.40 THz.
This small supercell only interpolates most wave vectors, so imaginary modes in it are weak evidence of instability. They came out at q = (0, 0.5, 0.5), 1.50i THz (its cell is too large to follow); q = (0, 0.5, 0), 1.43i THz (its cell is too large to follow); q = (0.5, 0, 0.5), 0.46i THz (its cell is too large to follow).
On the mesh, 0.3% of the modes came out below 0.3i THz. Imaginary modes count as real in what follows.
The zero-point energy is 120.9 meV/atom. The vibrational free energy is 106.4 meV/atom at 300 K and -28.5 at 900 K, with entropies of 1.29 and 3.70 k per atom.

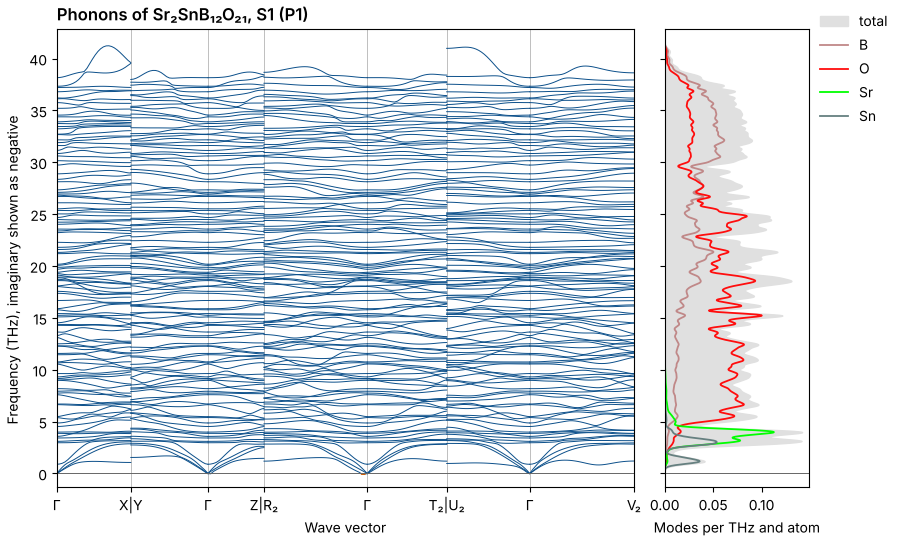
The phonon dispersion of S1, the lowest state, and its density of states by element, from finite displacements in a supercell of 1152 atoms in the learned potential, with no splitting of longitudinal and transverse optical modes at Γ. No branch is imaginary by more than 0.1i THz. The search's smaller supercell had given 1.50i THz at q = (0, 0.5, 0.5), which this one doesn't bear out. The top tenth of the frequency range, which ends near 41.2 THz, is 61% B and 39% O by kinetic energy, and the lowest 15% of the modes are 39% O, 36% Sr and 18% Sn.

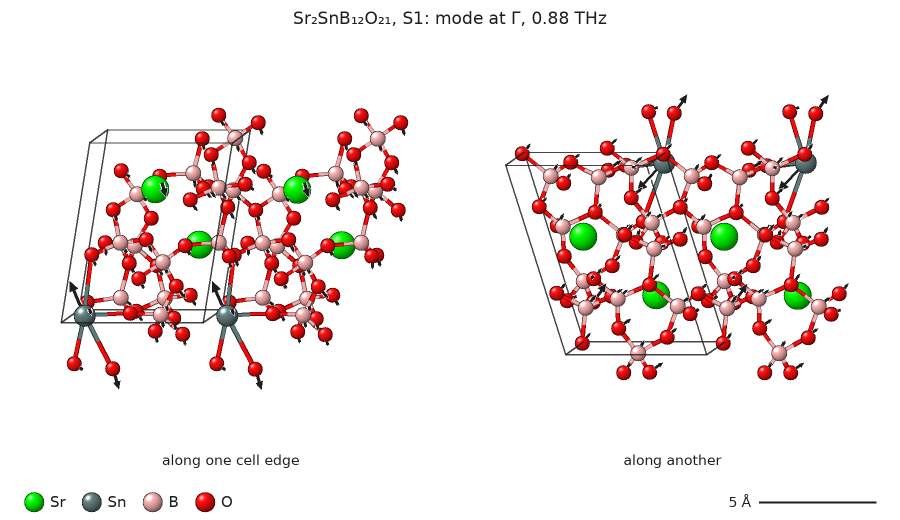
The lowest optical mode at Γ, in S1: 0.88 THz (29 cm⁻¹). By kinetic energy it is 80% Sn and 15% O. The arrows give the atoms' displacements, much enlarged and seen along two edges of the cell. Those under 15% of the largest are left out.

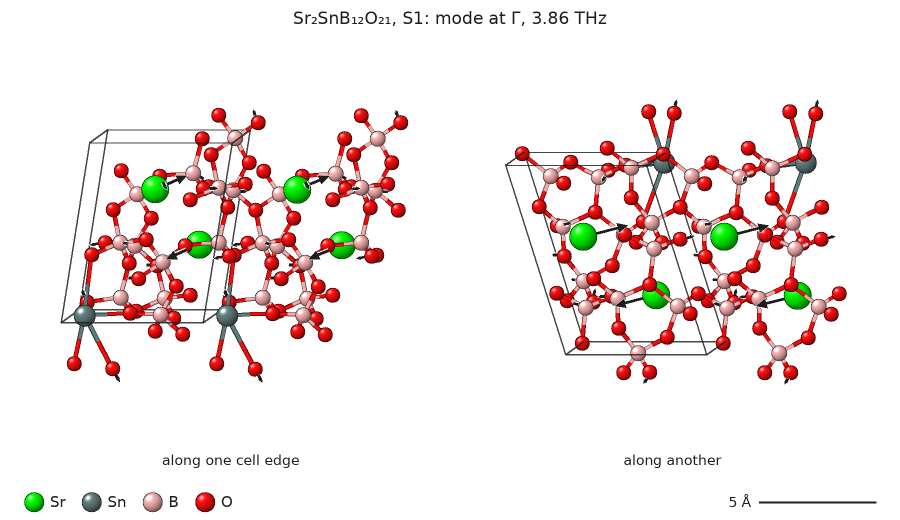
The mode at Γ in which Sr carries most of the motion, in S1: 3.86 THz (129 cm⁻¹). By kinetic energy it is 93% Sr. The arrows give the atoms' displacements, much enlarged and seen along two edges of the cell. Those under 15% of the largest are left out.

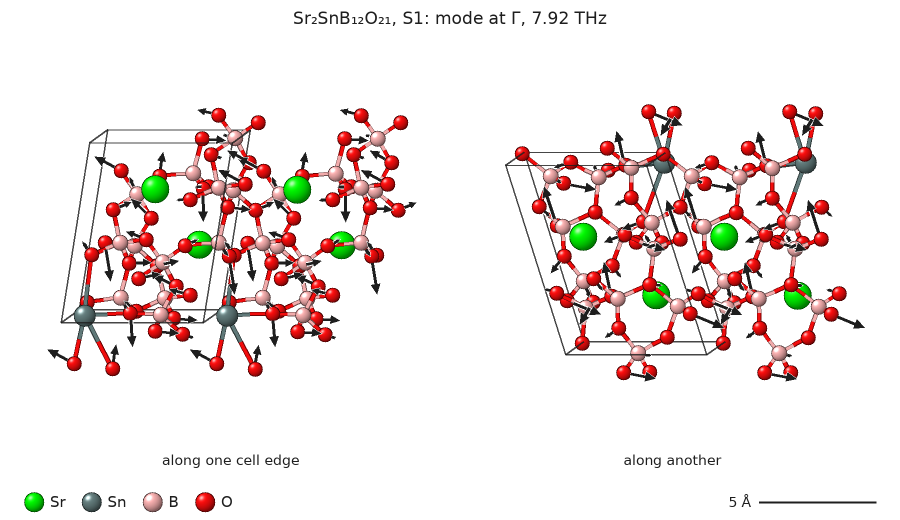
The mode at Γ in which O carries most of the motion, in S1: 7.92 THz (264 cm⁻¹). By kinetic energy it is 96% O. The arrows give the atoms' displacements, much enlarged and seen along two edges of the cell. Those under 15% of the largest are left out.

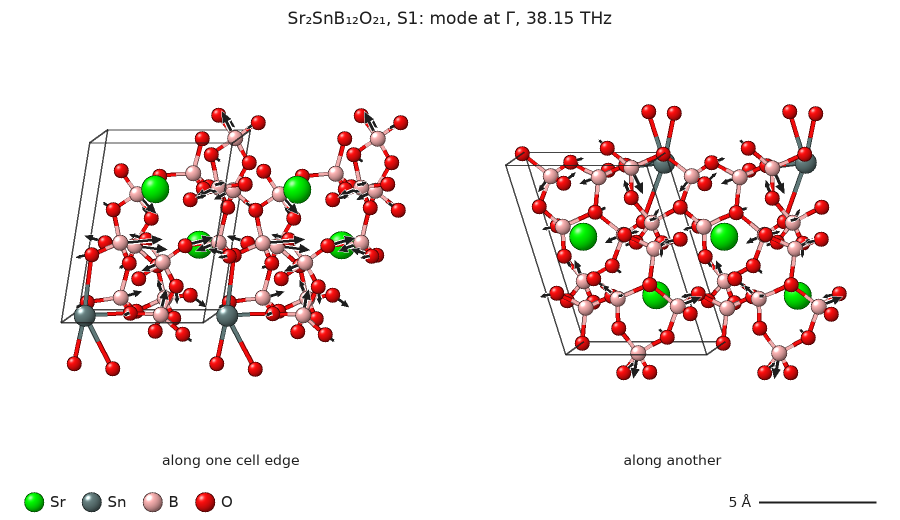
The highest mode at Γ, in S1: 38.15 THz (1273 cm⁻¹). By kinetic energy it is 59% B and 41% O. The arrows give the atoms' displacements, much enlarged and seen along two edges of the cell. Those under 15% of the largest are left out.

## S2, at +24.5 meV/atom

Harmonic phonons, in a supercell of 108 atoms: the mean frequency is 19.53 THz and the highest 45.38 THz.
This small supercell only interpolates most wave vectors, so imaginary modes in it are weak evidence of instability. They came out at q = (0, 0, 0.5), 0.93i THz (its cell is too large to follow).
On the mesh, 0.1% of the modes came out below 0.3i THz. Imaginary modes count as real in what follows.
The zero-point energy is 121.1 meV/atom. The vibrational free energy is 103.9 meV/atom at 300 K and -40.5 at 900 K, with entropies of 1.47 and 3.88 k per atom.

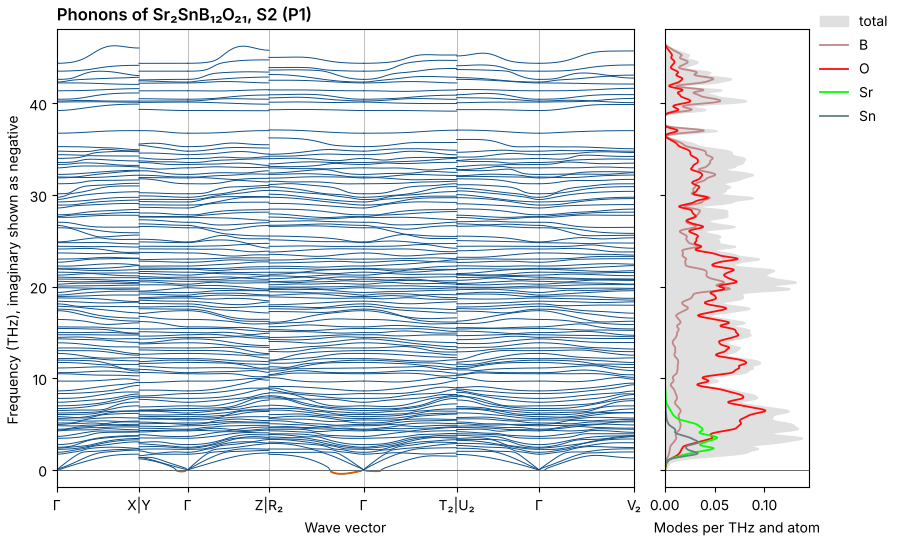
The phonon dispersion of S2, at +24.5 meV/atom, and its density of states by element, from finite displacements in a supercell of 1152 atoms in the learned potential, with no splitting of longitudinal and transverse optical modes at Γ. A branch dips to 0.45i THz, but only where it is interpolated: at the wave vectors that the supercell holds, none is imaginary. The search's smaller supercell had given 0.93i THz at q = (0, 0, 0.5), which this one doesn't bear out. The top tenth of the frequency range, which ends near 46.3 THz, is 72% B and 28% O by kinetic energy, and the lowest 15% of the modes are 39% O, 34% Sr and 18% Sn.

## S3, at +27.1 meV/atom

Harmonic phonons, in a supercell of 108 atoms: the mean frequency is 19.44 THz and the highest 44.78 THz.
This small supercell only interpolates most wave vectors, so imaginary modes in it are weak evidence of instability. They came out at q = (0, 0.5, 0), 0.59i THz (its cell is too large to follow); q = (0, 0, 0.5), 0.48i THz (its cell is too large to follow); q = (0.5, 0, 0), 0.48i THz (its cell is too large to follow).
The zero-point energy is 120.6 meV/atom. The vibrational free energy is 103.1 meV/atom at 300 K and -42.1 at 900 K, with entropies of 1.49 and 3.90 k per atom.

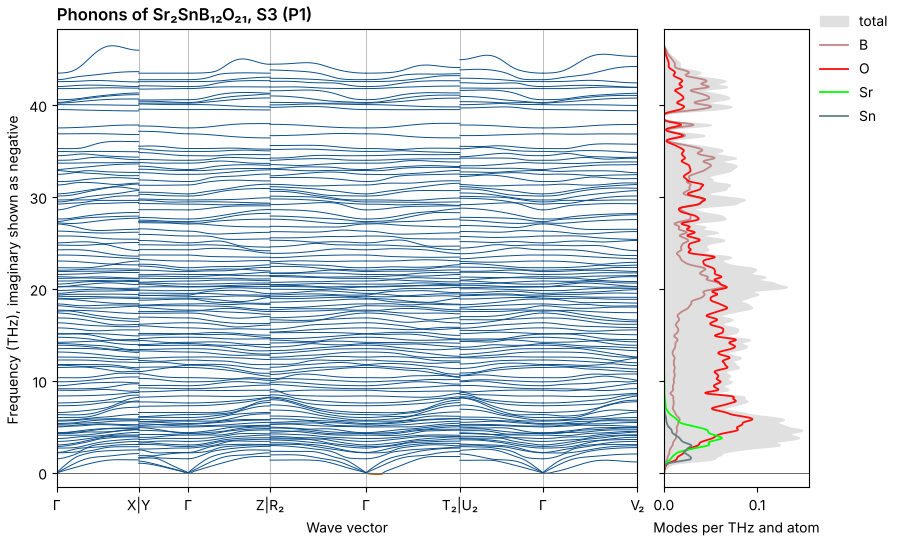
The phonon dispersion of S3, at +27.1 meV/atom, and its density of states by element, from finite displacements in a supercell of 1152 atoms in the learned potential, with no splitting of longitudinal and transverse optical modes at Γ. A branch dips to 0.16i THz, but only where it is interpolated: at the wave vectors that the supercell holds, none is imaginary. The search's smaller supercell had given 0.59i THz at q = (0, 0.5, 0), which this one doesn't bear out. The top tenth of the frequency range, which ends near 46.4 THz, is 70% B and 30% O by kinetic energy, and the lowest 15% of the modes are 41% O, 32% Sr and 18% Sn.
